# The vibrations of Mg5V4SeS12

The nominal charges in Mg5V4SeS12 are Mg +2, V +4, Se -2 and S -2. These are the harmonic vibrations of its low states, in a learned interatomic potential.

## S1, at 0.0 meV/atom

Harmonic phonons, in a supercell of 66 atoms: the mean frequency is 7.60 THz and the highest 15.46 THz.
At Γ, in THz: 0.00 0.00 0.00 1.61 1.76 2.31 2.67 2.86 3.02 3.47 3.62 4.12 4.15 4.31 4.52 4.69 4.84 4.96 5.12 5.23 5.53 5.62 5.76 6.01 6.07 6.51 6.58 7.16 7.28 7.45 7.69 7.75 7.93 8.10 8.20 8.24 8.66 8.74 8.95 8.96 9.16 9.31 9.42 9.45 9.80 9.89 9.95 10.13 10.29 10.32 10.36 10.43 10.70 10.75 10.82 10.92 11.01 11.28 11.41 11.79 11.96 12.17 12.56 12.92 14.18 15.46
At the few wave vectors tested for instability, no mode lies below 0.3i THz.
The zero-point energy is 47.2 meV/atom. The vibrational free energy is 10.4 meV/atom at 300 K and -239.2 at 900 K, with entropies of 3.02 and 6.13 k per atom.

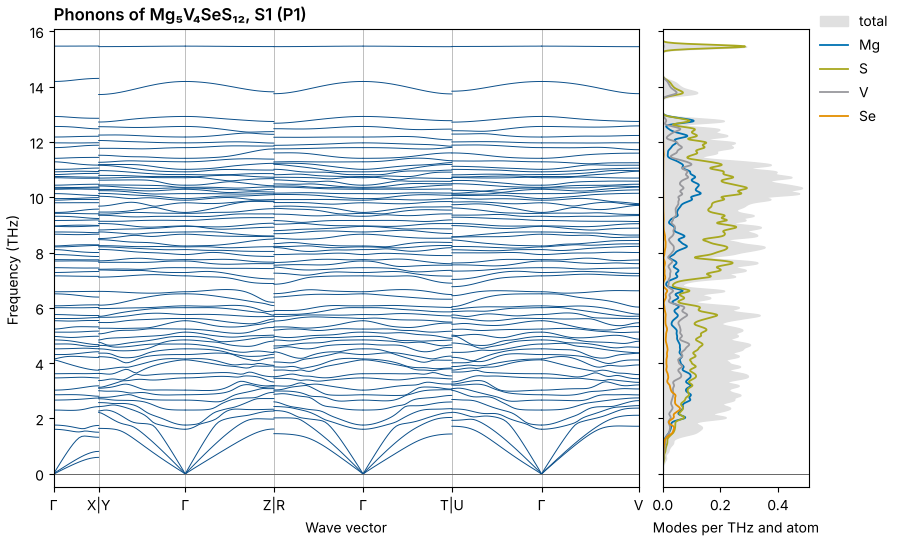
The phonon dispersion of S1, the lowest state, and its density of states by element, from finite displacements in a supercell of 704 atoms in the learned potential, with no splitting of longitudinal and transverse optical modes at Γ. No branch is imaginary. The top tenth of the frequency range, which ends near 15.5 THz, is 87% S by kinetic energy, and the lowest 15% of the modes are 35% S, 32% Mg, 18% Se and 16% V.

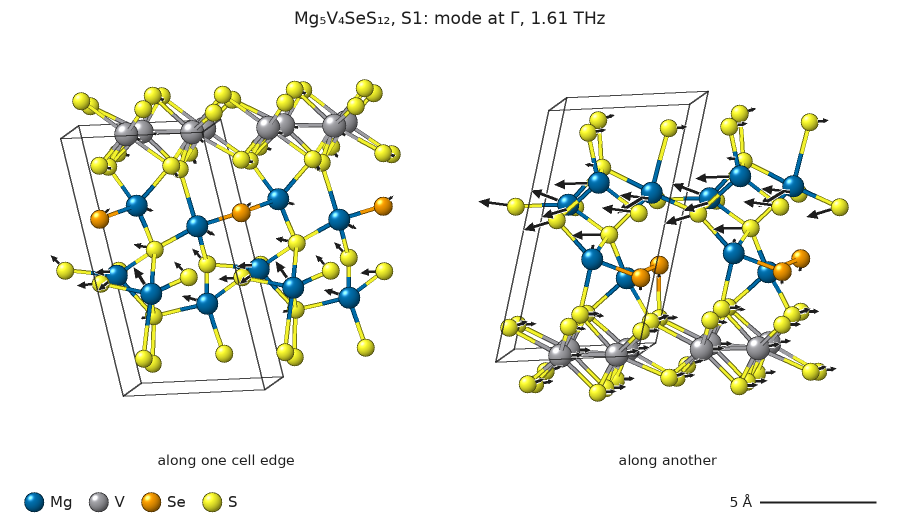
The lowest optical mode at Γ, in S1: 1.61 THz (54 cm⁻¹). By kinetic energy it is 52% S, 35% Mg and 12% V. The arrows give the atoms' displacements, much enlarged and seen along two edges of the cell. Those under 15% of the largest are left out.

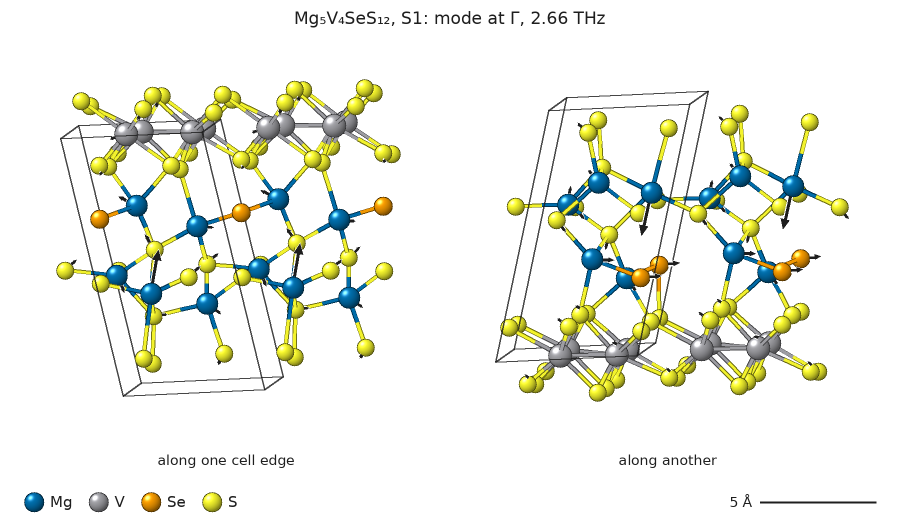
The mode at Γ in which Mg carries most of the motion, in S1: 2.66 THz (89 cm⁻¹). By kinetic energy it is 58% Mg, 18% Se and 17% S. The arrows give the atoms' displacements, much enlarged and seen along two edges of the cell. Those under 15% of the largest are left out.

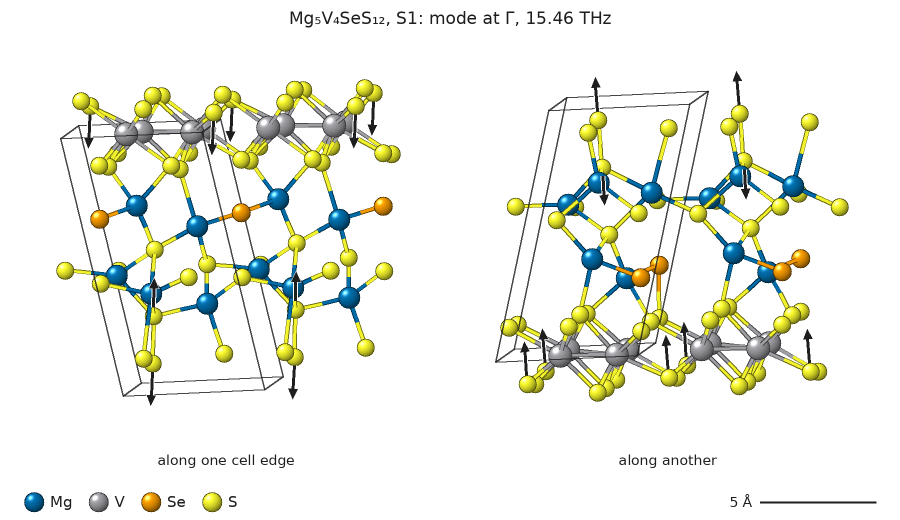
The highest mode at Γ, in S1: 15.46 THz (516 cm⁻¹). By kinetic energy it is 98% S. The arrows give the atoms' displacements, much enlarged and seen along two edges of the cell. Those under 15% of the largest are left out.

## S2, at +1.0 meV/atom

Harmonic phonons, in a supercell of 66 atoms: the mean frequency is 7.57 THz and the highest 15.39 THz.
At Γ, in THz: 0.00 0.00 0.00 1.71 1.95 2.40 2.66 2.91 3.25 3.42 3.54 3.81 4.04 4.21 4.42 4.46 4.60 4.88 5.15 5.28 5.52 5.61 5.68 5.87 6.28 6.48 6.57 6.86 7.28 7.54 7.59 7.73 7.76 7.94 8.07 8.27 8.47 8.58 8.79 8.94 9.15 9.27 9.42 9.52 9.67 9.79 9.97 10.04 10.22 10.25 10.39 10.49 10.53 10.69 10.80 10.95 10.98 11.20 11.55 11.67 11.98 12.37 12.71 12.92 14.01 15.39
At the few wave vectors tested for instability, no mode lies below 0.3i THz.
The zero-point energy is 47.0 meV/atom. The vibrational free energy is 10.2 meV/atom at 300 K and -239.8 at 900 K, with entropies of 3.03 and 6.14 k per atom.

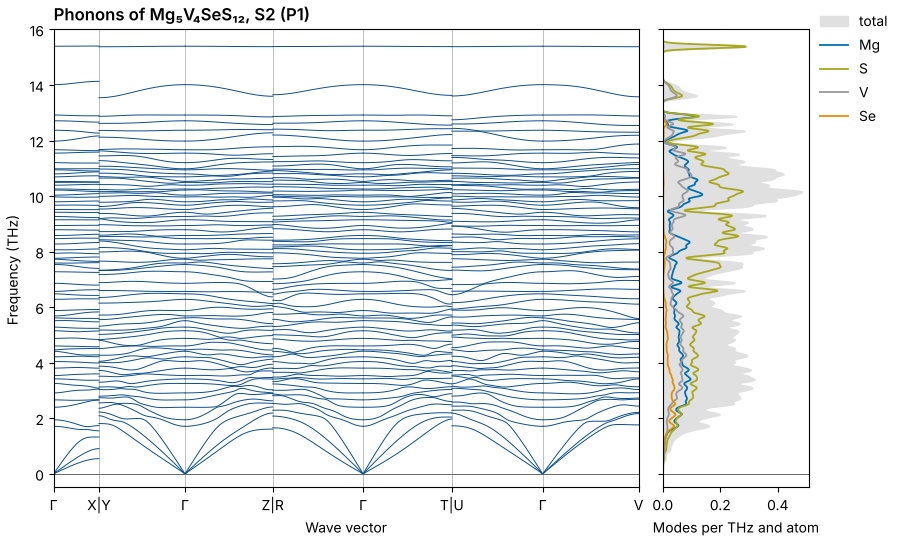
The phonon dispersion of S2, at +1.0 meV/atom, and its density of states by element, from finite displacements in a supercell of 704 atoms in the learned potential, with no splitting of longitudinal and transverse optical modes at Γ. No branch is imaginary. The top tenth of the frequency range, which ends near 15.4 THz, is 90% S by kinetic energy, and the lowest 15% of the modes are 37% S, 30% Mg, 17% V and 16% Se.

## S3, at +1.0 meV/atom

Harmonic phonons, in a supercell of 132 atoms: the mean frequency is 7.45 THz and the highest 15.05 THz.
At the few wave vectors tested for instability, no mode lies below 0.3i THz.
The zero-point energy is 46.2 meV/atom. The vibrational free energy is 8.9 meV/atom at 300 K and -243.1 at 900 K, with entropies of 3.06 and 6.18 k per atom.

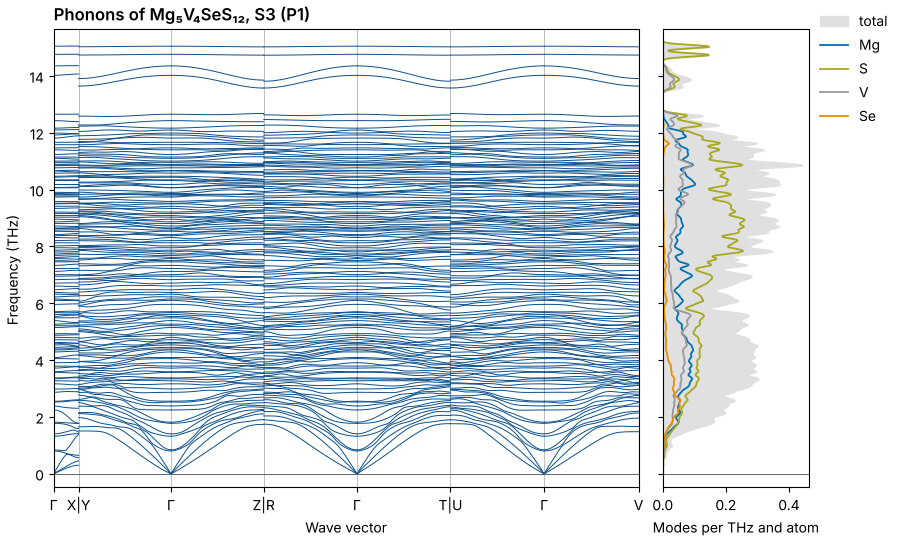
The phonon dispersion of S3, at +1.0 meV/atom, and its density of states by element, from finite displacements in a supercell of 1408 atoms in the learned potential, with no splitting of longitudinal and transverse optical modes at Γ. No branch is imaginary. The top tenth of the frequency range, which ends near 15.1 THz, is 79% S and 20% V by kinetic energy, and the lowest 15% of the modes are 36% S, 27% Mg, 19% V and 18% Se.
